# Isotope shifts of the vibrations: KRbV3AgO9, polymorph F1

The nominal charges in KRbV3AgO9 are K +1, Rb +1, V +5, Ag +1 and O -2.

## Ordering F1-1 (C2/c)

It stands for 81% of the polymorph at 300 K. Its modes are its own, so what follows isn't averaged with other orderings.

The modes are from r²SCAN+rVV10, in our DFT code.

Changing an isotope changes the masses and leaves the force constants alone, so the shifts show which atoms each line belongs to. The dynamical matrix was built again from the force constants that were calculated for the vibrations at Γ, with each of the elements below in turn given another mass, and modes were paired by the overlap of their eigenvectors. A star marks a pair whose squared overlap is under 0.7, where the new mass mixes neighbouring modes and the shift means little. The masses are physical constants.

| Element | Usual mass (amu) | Substituted mass (amu) |
| --- | --- | --- |
| O | 15.999 | 17.999 |
| K | 39.098 | 40.962 |
| Rb | 85.468 | 86.909 |
| Ag | 107.868 | 108.905 |

| cm⁻¹ | Symmetry | O's share (%), and shift with ¹⁸O (cm⁻¹) | K's share (%), and shift with ⁴¹K (cm⁻¹) | Rb's share (%), and shift with ⁸⁷Rb (cm⁻¹) | Ag's share (%), and shift with ¹⁰⁹Ag (cm⁻¹) |
| --- | --- | --- | --- | --- | --- |
| 29.2 | Bg | 20, -0.36 | 6, -0.05 | 35, -0.09 | 13, -0.02 |
| 31.2 | Bu | 28, -0.54 | 3, -0.02 | 45, -0.12 | 15, -0.02 |
| 36.0 | Ag | 25, -0.55 | 0, 0.00 | 39, -0.12 | 24, -0.04 |
| 43.1 | Au | 16, -0.44 | 1, -0.01 | 64, -0.23 | 13, -0.03 |
| 48.6 | Bu | 39, -1.15 | 24, -0.28 | 9, -0.04 | 9, -0.02 |
| 50.5 | Bg | 27, -0.87 | 6, -0.07 | 11, -0.05 | 45, -0.11 |
| 52.6 | Au | 9, -0.31 | 1, -0.02 | 9, -0.04 | 77, -0.19 |
| 58.3 | Bg | 43, -1.49 | 14, -0.19 | 14, -0.07 | 11, -0.03 |
| 60.9 | Bg | 14, -0.52 | 15, -0.21 | 14, -0.07 | 51, -0.15 |
| 62.9 | Ag | 39, -1.56 | 3, -0.05 | 9, -0.05 | 19, -0.06 |
| 63.7 | Bu | 32, -1.27 | 2, -0.03 | 22, -0.12 | 22, -0.07 |
| 65.6 | Ag | 26, -1.03 | 3, -0.05 | 28, -0.15 | 20, -0.06 |
| 67.5 | Ag | 22, -0.91 | 1, -0.02 | 6, -0.03 | 52, -0.17 |
| 68.9 | Bu | 12, -0.51 | 1, -0.02 | 6, -0.04 | 66, -0.22 |
| 69.3 | Au | 32, -1.38 | 1, -0.02 | 7, -0.04 | 45, -0.15 |
| 70.2 | Ag | 22, -0.96 | 2, -0.03 | 27, -0.16 | 27, -0.09 |
| 74.9 | Bg | 28, -1.36 | 4, -0.07 | 21, -0.13 | 30, -0.11 |
| 75.4 | Ag | 28, -1.25 | 1, -0.02 | 11, -0.07 | 31, -0.11 |
| 75.7 | Au | 23, -1.06 | 0, -0.01 | 46, -0.29 | 15, -0.05 |
| 77.7 | Bg | 37, -1.76 | 10, -0.19 | 26, -0.18 | 4, -0.01 |
| 80.2 | Bu | 40, -1.90 | 4, -0.08 | 3, -0.02 | 36, -0.14 |
| 80.6 | Au | 36, -1.80 | 0, -0.01 | 15, -0.10 | 23, -0.09 |
| 81.3 | Ag | 40, -1.97 | 1, -0.01 | 34, -0.23 | 5, -0.02 |
| 83.7 | Ag | 29, -1.51 | 15, -0.31 | 12, -0.08 | 29, -0.12 |
| 84.4 | Bg | 31, -1.59 | 6, -0.13 | 11, -0.08 | 34, -0.14 |
| 88.9 | Ag | 30, -1.49 | 5, -0.10 | 20, -0.15 | 29, -0.12 |
| 90.1 | Au | 47, -2.56 | 8, -0.17 | 6, -0.04 | 12, -0.05 |
| 92.8 | Bg | 24, -1.30 | 2, -0.04 | 41, -0.32 | 23, -0.10 |
| 93.9 | Bg | 25, -1.33 | 7, -0.16 | 50, -0.39 | 7, -0.03 |
| 94.5 | Bu | 30, -1.85 | 28, -0.65 | 21, -0.17 | 1, 0.00 |
| 95.5 | Bu | 26, -1.50 | 17, -0.41 | 3, -0.02 | 37, -0.17 |
| 97.3 | Ag | 16, -0.85 | 4, -0.08 | 52, -0.42 | 19, -0.09 |
| 97.8 | Bg | 24, -1.48 | 42, -1.01 | 7, -0.05 | 4, -0.02 |
| 99.6 | Au | 42, -2.47 | 0, 0.00 | 3, -0.02 | 26, -0.12 |
| 102.4 | Bu | 31, -1.92 | 30, -0.70 | 22, -0.19 | 3, -0.02 |
| 103.8 | Bg | 22, -1.37 | 34, -0.79 | 19, -0.16 | 10, -0.05 |
| 106.4 | Au | 30, -2.08 | 22, -0.56 | 33, -0.30 | 1, -0.01 |
| 108.2 | Bu | 10, -0.38* | 7, -0.25 | 63, -0.57 | 14, -0.07 |
| 109.7 | Bu | 34, -2.59* | 24, -0.54 | 14, -0.13 | 14, -0.07 |
| 112.4 | Bu | 31, -2.29 | 31, -0.84 | 30, -0.27 | 1, 0.00 |
| 112.4 | Bg | 15, -1.02 | 54, -1.38 | 5, -0.05 | 19, -0.10 |
| 112.6 | Au | 40, -2.60 | 3, -0.07 | 30, -0.28 | 6, -0.03 |
| 116.0 | Au | 32, -2.08 | 1, -0.03 | 31, -0.29 | 17, -0.09 |
| 118.3 | Ag | 35, -2.76 | 19, -0.54 | 31, -0.30 | 1, -0.01 |
| 123.1 | Bu | 55, -3.98 | 19, -0.57 | 14, -0.14 | 3, -0.02 |
| 125.1 | Ag | 81, -5.76 | 4, -0.11 | 1, -0.01 | 3, -0.02 |
| 125.9 | Au | 39, -2.93 | 16, -0.47 | 19, -0.19 | 10, -0.06 |
| 130.3 | Bu | 52, -3.33 | 39, -1.08 | 0, 0.00 | 1, -0.01 |
| 132.6 | Bg | 26, -1.79* | 15, -0.45 | 19, -0.21 | 23, -0.15 |
| 133.7 | Bg | 40, -3.64* | 42, -1.33 | 4, -0.04 | 4, -0.02 |
| 135.4 | Ag | 51, -4.01 | 10, -0.33 | 7, -0.07 | 8, -0.05 |
| 145.3 | Ag | 58, -4.89 | 5, -0.18 | 9, -0.11 | 8, -0.06 |
| 145.4 | Bu | 28, -2.48 | 41, -1.36 | 4, -0.05 | 12, -0.08 |
| 146.2 | Bg | 41, -3.51 | 26, -0.87 | 8, -0.10 | 3, -0.02 |
| 148.4 | Au | 71, -6.07 | 5, -0.18 | 7, -0.09 | 2, -0.01 |
| 157.5 | Bu | 47, -4.46 | 21, -0.76 | 2, -0.03 | 10, -0.07 |
| 157.7 | Bg | 66, -5.88 | 13, -0.45 | 6, -0.08 | 3, -0.03 |
| 157.8 | Au | 36, -3.57 | 26, -1.03 | 5, -0.07 | 16, -0.12 |
| 160.1 | Ag | 40, -3.80 | 30, -1.12 | 4, -0.06 | 9, -0.07 |
| 163.6 | Au | 71, -6.94 | 8, -0.33 | 2, -0.03 | 2, -0.02 |
| 166.2 | Bg | 69, -6.70 | 12, -0.45 | 2, -0.03 | 1, -0.01 |
| 169.6 | Au | 75, -7.31 | 10, -0.38 | 1, -0.01 | 0, 0.00 |
| 170.6 | Bu | 57, -5.45 | 25, -0.95 | 4, -0.05 | 1, -0.01 |
| 174.1 | Bg | 59, -6.42 | 15, -0.63 | 2, -0.03 | 1, -0.01 |
| 175.2 | Ag | 38, -5.14* | 49, -2.09 | 3, -0.05 | 2, -0.01 |
| 178.2 | Au | 74, -7.61 | 3, -0.15 | 2, -0.03 | 2, -0.02 |
| 178.7 | Bg | 56, -5.26 | 12, -0.44 | 0, -0.01 | 9, -0.08 |
| 179.0 | Ag | 64, -5.29* | 12, -0.35 | 2, -0.03 | 4, -0.03 |
| 184.9 | Bu | 66, -7.07 | 15, -0.68 | 1, -0.02 | 7, -0.06 |
| 185.2 | Au | 52, -5.38 | 35, -1.46 | 2, -0.02 | 1, -0.01 |
| 189.1 | Au | 40, -4.23 | 40, -1.63 | 0, -0.01 | 6, -0.05 |
| 190.5 | Bg | 77, -8.36 | 11, -0.48 | 2, -0.03 | 2, -0.02 |
| 195.0 | Bu | 64, -7.09 | 24, -1.03 | 2, -0.03 | 1, -0.01 |
| 200.0 | Bg | 56, -6.29 | 30, -1.34 | 0, 0.00 | 0, 0.00 |
| 200.5 | Ag | 68, -7.93 | 15, -0.69 | 3, -0.04 | 6, -0.05 |
| 209.4 | Au | 90, -10.57 | 3, -0.11 | 0, 0.00 | 3, -0.03 |
| 209.4 | Bu | 81, -9.81 | 1, -0.05 | 0, 0.00 | 0, 0.00 |
| 212.7 | Ag | 84, -10.25 | 6, -0.25 | 0, 0.00 | 1, -0.01 |
| 217.1 | Au | 68, -8.53 | 3, -0.13 | 0, 0.00 | 0, 0.00 |
| 217.8 | Ag | 86, -10.82 | 1, -0.04 | 1, -0.02 | 0, 0.00 |
| 218.0 | Bg | 68, -8.53 | 1, -0.05 | 0, 0.00 | 1, -0.01 |
| 222.2 | Bg | 82, -10.69 | 1, -0.07 | 0, -0.01 | 1, -0.01 |
| 226.5 | Bu | 74, -11.37* | 6, -0.30 | 1, -0.01 | 0, 0.00 |
| 227.6 | Bu | 53, -6.77 | 2, -0.12 | 0, -0.01 | 3, -0.03 |
| 227.9 | Bu | 74, -8.69* | 3, -0.11 | 1, -0.02 | 0, 0.00 |
| 231.0 | Ag | 74, -10.50 | 5, -0.29 | 0, -0.01 | 1, -0.01 |
| 232.6 | Ag | 74, -9.43 | 3, -0.15 | 1, -0.01 | 0, 0.00 |
| 233.5 | Bg | 70, -9.38 | 4, -0.22 | 0, -0.01 | 0, 0.00 |
| 236.7 | Bg | 66, -9.00 | 5, -0.27 | 1, -0.01 | 1, -0.01 |
| 238.2 | Au | 66, -9.13 | 1, -0.03 | 0, -0.01 | 1, -0.01 |
| 240.0 | Ag | 71, -10.26 | 4, -0.19 | 0, 0.00 | 1, -0.01 |
| 241.4 | Bu | 76, -10.63 | 5, -0.27 | 0, -0.01 | 0, 0.00 |
| 248.6 | Ag | 71, -9.33 | 0, -0.02 | 0, 0.00 | 0, 0.00 |
| 248.6 | Au | 59, -8.78 | 3, -0.17 | 1, -0.02 | 0, 0.00 |
| 254.6 | Bg | 85, -12.40 | 2, -0.10 | 0, 0.00 | 0, 0.00 |
| 255.3 | Au | 89, -12.89 | 1, -0.04 | 0, 0.00 | 0, -0.01 |
| 255.9 | Bu | 80, -11.40 | 11, -0.61 | 0, 0.00 | 0, 0.00 |
| 261.9 | Au | 89, -13.30 | 0, -0.01 | 0, 0.00 | 0, 0.00 |
| 273.2 | Bg | 83, -12.91 | 9, -0.55 | 0, 0.00 | 0, 0.00 |
| 304.0 | Bu | 86, -15.05 | 0, -0.03 | 0, 0.00 | 0, 0.00 |
| 306.6 | Ag | 84, -15.04 | 0, -0.02 | 0, 0.00 | 0, 0.00 |
| 313.8 | Bu | 89, -16.03 | 1, -0.05 | 0, 0.00 | 0, 0.00 |
| 313.9 | Ag | 88, -15.88 | 0, 0.00 | 0, 0.00 | 0, 0.00 |
| 323.4 | Bu | 78, -14.44 | 0, -0.01 | 0, 0.00 | 0, 0.00 |
| 325.4 | Bg | 95, -17.65 | 0, -0.02 | 0, 0.00 | 0, 0.00 |
| 329.7 | Au | 84, -16.14 | 0, -0.01 | 0, 0.00 | 0, 0.00 |
| 332.1 | Ag | 81, -15.33 | 0, 0.00 | 0, 0.00 | 0, 0.00 |
| 336.3 | Bu | 83, -16.07 | 0, -0.01 | 0, 0.00 | 0, 0.00 |
| 336.7 | Bg | 75, -14.56 | 1, -0.05 | 0, 0.00 | 0, 0.00 |
| 342.0 | Au | 86, -16.84 | 0, -0.01 | 0, 0.00 | 0, 0.00 |
| 343.1 | Bg | 89, -17.53 | 0, -0.02 | 0, 0.00 | 0, 0.00 |
| 346.8 | Au | 89, -17.65 | 0, -0.01 | 0, 0.00 | 0, 0.00 |
| 349.8 | Ag | 81, -16.20 | 0, -0.01 | 0, 0.00 | 0, 0.00 |
| 352.7 | Bg | 79, -16.00 | 0, -0.02 | 0, 0.00 | 0, 0.00 |
| 354.1 | Au | 78, -15.89 | 0, 0.00 | 0, 0.00 | 0, 0.00 |
| 354.1 | Ag | 86, -17.65 | 0, 0.00 | 0, 0.00 | 0, 0.00 |
| 355.2 | Bu | 82, -16.67 | 1, -0.07 | 0, 0.00 | 0, 0.00 |
| 356.2 | Bu | 92, -18.93 | 0, -0.01 | 0, 0.00 | 0, 0.00 |
| 367.1 | Au | 92, -19.37 | 1, -0.05 | 0, 0.00 | 0, 0.00 |
| 368.7 | Bg | 92, -19.43 | 0, -0.03 | 0, 0.00 | 0, 0.00 |
| 369.2 | Ag | 89, -18.78 | 1, -0.05 | 0, 0.00 | 0, 0.00 |
| 370.8 | Bu | 87, -18.44 | 0, -0.01 | 0, 0.00 | 0, -0.01 |
| 372.0 | Bg | 87, -18.67 | 0, -0.02 | 0, 0.00 | 0, 0.00 |
| 372.5 | Au | 92, -19.71 | 0, -0.03 | 0, 0.00 | 0, -0.01 |
| 375.1 | Bu | 87, -18.63 | 0, -0.02 | 0, 0.00 | 0, -0.01 |
| 375.3 | Ag | 88, -19.04 | 1, -0.05 | 0, 0.00 | 0, -0.01 |
| 376.4 | Bg | 88, -18.90 | 0, -0.01 | 0, 0.00 | 0, 0.00 |
| 376.5 | Ag | 90, -19.09 | 0, 0.00 | 0, 0.00 | 0, 0.00 |
| 382.4 | Au | 83, -18.10 | 0, -0.01 | 0, 0.00 | 0, 0.00 |
| 493.8 | Bu | 63, -17.87 | 0, -0.01 | 0, 0.00 | 0, 0.00 |
| 499.3 | Bg | 56, -15.92 | 0, -0.01 | 0, 0.00 | 0, 0.00 |
| 503.3 | Au | 57, -16.35 | 0, 0.00 | 0, 0.00 | 0, 0.00 |
| 512.6 | Ag | 56, -17.15 | 0, -0.01 | 0, 0.00 | 0, 0.00 |
| 523.3 | Au | 53, -16.41 | 0, -0.01 | 0, 0.00 | 0, 0.00 |
| 529.5 | Bu | 40, -11.89 | 0, 0.00 | 0, 0.00 | 0, 0.00 |
| 533.8 | Bg | 63, -19.20 | 0, -0.01 | 0, 0.00 | 0, 0.00 |
| 535.7 | Ag | 50, -14.49 | 0, 0.00 | 0, 0.00 | 0, 0.00 |
| 553.1 | Au | 41, -11.72 | 0, 0.00 | 0, 0.00 | 0, 0.00 |
| 553.9 | Ag | 47, -14.66 | 0, 0.00 | 0, 0.00 | 0, 0.00 |
| 554.2 | Bu | 47, -14.57 | 0, 0.00 | 0, 0.00 | 0, 0.00 |
| 564.2 | Bg | 34, -10.50 | 0, -0.01 | 0, 0.00 | 0, 0.00 |
| 677.0 | Ag | 80, -30.61 | 0, 0.00 | 0, 0.00 | 0, 0.00 |
| 677.7 | Bu | 80, -30.82 | 0, 0.00 | 0, 0.00 | 0, 0.00 |
| 739.6 | Au | 78, -32.96 | 0, -0.01 | 0, 0.00 | 0, 0.00 |
| 745.5 | Bg | 78, -33.17 | 0, 0.00 | 0, 0.00 | 0, 0.00 |
| 762.3 | Bg | 77, -33.35 | 0, -0.02 | 0, 0.00 | 0, 0.00 |
| 762.4 | Au | 77, -33.30 | 0, 0.00 | 0, 0.00 | 0, 0.00 |
| 804.5 | Ag | 77, -35.29 | 0, 0.00 | 0, 0.00 | 0, 0.00 |
| 811.7 | Bu | 78, -36.41 | 0, 0.00 | 0, 0.00 | 0, 0.00 |
| 828.7 | Au | 78, -36.86 | 0, 0.00 | 0, 0.00 | 0, 0.00 |
| 833.5 | Ag | 77, -36.75 | 0, -0.01 | 0, 0.00 | 0, 0.00 |
| 834.6 | Bg | 75, -36.04 | 0, 0.00 | 0, 0.00 | 0, 0.00 |
| 836.2 | Bu | 76, -36.42 | 0, -0.01 | 0, 0.00 | 0, 0.00 |
| 895.0 | Au | 68, -35.17 | 0, 0.00 | 0, 0.00 | 0, 0.00 |
| 901.2 | Ag | 68, -35.38 | 0, 0.00 | 0, 0.00 | 0, 0.00 |
| 907.0 | Bu | 74, -38.60 | 0, 0.00 | 0, 0.00 | 0, 0.00 |
| 911.6 | Bg | 86, -45.73 | 0, 0.00 | 0, 0.00 | 0, 0.00 |
| 915.1 | Bg | 68, -34.43 | 0, 0.00 | 0, 0.00 | 0, 0.00 |
| 921.9 | Au | 90, -46.26 | 0, 0.00 | 0, 0.00 | 0, 0.00 |
| 922.2 | Bu | 67, -35.31 | 0, 0.00 | 0, 0.00 | 0, 0.00 |
| 922.5 | Ag | 71, -32.93* | 0, 0.00 | 0, 0.00 | 0, 0.00 |
| 927.9 | Ag | 83, -47.38* | 0, 0.00 | 0, 0.00 | 0, 0.00 |
| 932.9 | Bu | 71, -37.90 | 0, 0.00 | 0, 0.00 | 0, 0.00 |
| 937.3 | Bg | 74, -38.86 | 0, 0.00 | 0, 0.00 | 0, 0.00 |
| 939.6 | Ag | 82, -44.03 | 0, 0.00 | 0, 0.00 | 0, 0.00 |
| 939.7 | Bu | 88, -47.07 | 0, 0.00 | 0, 0.00 | 0, 0.00 |
| 941.2 | Au | 81, -43.89 | 0, 0.00 | 0, 0.00 | 0, 0.00 |
| 942.4 | Bu | 76, -39.26 | 0, 0.00 | 0, 0.00 | 0, 0.00 |
| 946.2 | Au | 71, -37.11 | 0, 0.00 | 0, 0.00 | 0, 0.00 |
| 950.9 | Bg | 81, -43.03 | 0, 0.00 | 0, 0.00 | 0, 0.00 |
| 956.4 | Ag | 73, -39.02 | 0, 0.00 | 0, 0.00 | 0, 0.00 |
| 959.6 | Bg | 81, -44.15 | 0, 0.00 | 0, 0.00 | 0, 0.00 |
| 965.9 | Bu | 79, -42.90 | 0, 0.00 | 0, 0.00 | 0, 0.00 |
| 968.6 | Au | 80, -43.90 | 0, 0.00 | 0, 0.00 | 0, 0.00 |
| 971.9 | Ag | 79, -42.66 | 0, 0.00 | 0, 0.00 | 0, 0.00 |
| 974.3 | Bg | 69, -37.75 | 0, -0.01 | 0, 0.00 | 0, 0.00 |
| 983.1 | Au | 69, -38.10 | 0, 0.00 | 0, 0.00 | 0, 0.00 |

For a small change of mass, or a mode that the element dominates, and unless the mode mixes with a near one of its own symmetry, a shift is close to ω[√(1 − s(1 − m/m′)) − 1], where m and m′ are the two masses and s is the element's share of the kinetic energy. That is exact for a diatomic molecule, and for any mode to first order in the change of mass. For the mode at 940 cm⁻¹ (Bu) with ¹⁸O that is 939.7 × [√(1 − 0.878 × 0.1111) − 1] = -47.02 cm⁻¹, against -47.07 from the whole matrix. The shifts are harmonic, and leave out the change of volume and the disorder of a mixture of isotopes.

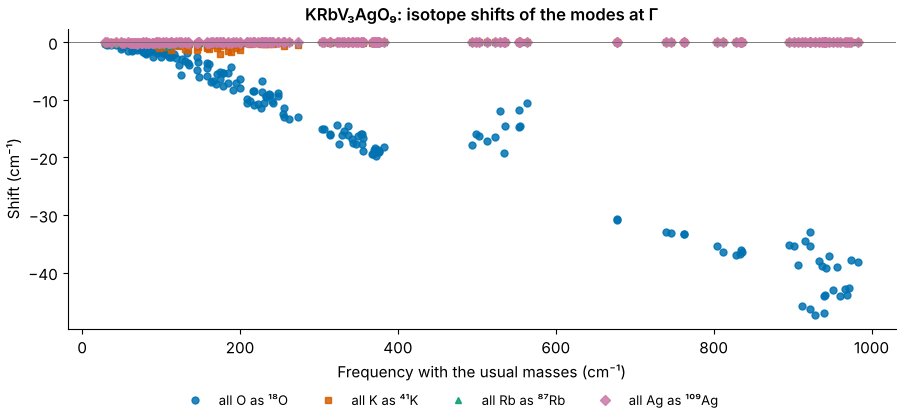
How far each real mode at Γ of ordering F1-1 (C2/c) moves when all atoms of one element are given another isotope's mass.

## Ordering F1-3 (P1)

It stands for 14% of the polymorph at 300 K. Its modes are its own, so what follows isn't averaged with other orderings.

The modes are from r²SCAN+rVV10, in our DFT code.

Changing an isotope changes the masses and leaves the force constants alone, so the shifts show which atoms each line belongs to. The dynamical matrix was built again from the force constants that were calculated for the vibrations at Γ, with each of the elements below in turn given another mass, and modes were paired by the overlap of their eigenvectors. A star marks a pair whose squared overlap is under 0.7, where the new mass mixes neighbouring modes and the shift means little. The masses are physical constants.

| Element | Usual mass (amu) | Substituted mass (amu) |
| --- | --- | --- |
| O | 15.999 | 17.999 |
| K | 39.098 | 40.962 |
| Rb | 85.468 | 86.909 |
| Ag | 107.868 | 108.905 |

| cm⁻¹ | Symmetry | O's share (%), and shift with ¹⁸O (cm⁻¹) | K's share (%), and shift with ⁴¹K (cm⁻¹) | Rb's share (%), and shift with ⁸⁷Rb (cm⁻¹) | Ag's share (%), and shift with ¹⁰⁹Ag (cm⁻¹) |
| --- | --- | --- | --- | --- | --- |
| 26.9 | A | 23, -0.38 | 5, -0.03 | 35, -0.08 | 11, -0.01 |
| 34.0 | A | 26, -0.53 | 4, -0.03 | 43, -0.12 | 18, -0.03 |
| 37.7 | A | 26, -0.61 | 4, -0.04 | 33, -0.10 | 24, -0.04 |
| 41.8 | A | 31, -0.80 | 12, -0.12 | 36, -0.13 | 8, -0.02 |
| 45.5 | A | 23, -0.63 | 15, -0.16 | 30, -0.12 | 22, -0.05 |
| 50.9 | A | 26, -0.85 | 9, -0.12 | 8, -0.03 | 46, -0.11 |
| 52.8 | A | 14, -0.43 | 4, -0.05 | 13, -0.06 | 63, -0.16 |
| 56.8 | A | 34, -1.19 | 11, -0.14 | 20, -0.09 | 20, -0.05 |
| 61.5 | A | 38, -1.44 | 5, -0.08 | 8, -0.04 | 20, -0.06 |
| 61.9 | A | 21, -0.78 | 17, -0.25 | 12, -0.06 | 40, -0.12 |
| 65.2 | A | 29, -1.19 | 2, -0.03 | 23, -0.13 | 23, -0.07 |
| 66.7 | A | 24, -0.99 | 2, -0.04 | 11, -0.06 | 47, -0.15 |
| 67.6 | A | 27, -1.14 | 8, -0.13 | 16, -0.09 | 24, -0.08 |
| 69.6 | A | 34, -1.48 | 2, -0.03 | 5, -0.03 | 44, -0.15 |
| 72.1 | A | 18, -0.79 | 2, -0.03 | 9, -0.06 | 57, -0.20 |
| 72.6 | A | 34, -1.58 | 5, -0.08 | 16, -0.10 | 12, -0.04 |
| 74.4 | A | 20, -0.90 | 4, -0.08 | 23, -0.15 | 36, -0.13 |
| 75.5 | A | 26, -1.13 | 4, -0.07 | 14, -0.09 | 36, -0.13 |
| 77.4 | A | 25, -1.40* | 6, -0.11 | 28, -0.18 | 22, -0.08 |
| 78.0 | A | 37, -1.63* | 6, -0.11 | 23, -0.15 | 13, -0.05 |
| 79.7 | A | 41, -1.97 | 10, -0.20 | 11, -0.07 | 21, -0.08 |
| 80.9 | A | 29, -1.49 | 8, -0.15 | 17, -0.12 | 29, -0.11 |
| 82.0 | A | 32, -1.63 | 3, -0.07 | 27, -0.19 | 16, -0.06 |
| 82.6 | A | 32, -1.58 | 5, -0.11 | 11, -0.08 | 35, -0.14 |
| 83.8 | A | 32, -1.53 | 6, -0.11 | 11, -0.08 | 31, -0.13 |
| 87.1 | A | 19, -1.06 | 10, -0.22 | 52, -0.38 | 8, -0.03 |
| 89.2 | A | 41, -2.26 | 8, -0.18 | 9, -0.07 | 16, -0.07 |
| 90.2 | A | 23, -1.21 | 9, -0.20 | 28, -0.22 | 25, -0.11 |
| 91.9 | A | 30, -1.61 | 8, -0.20 | 32, -0.24 | 9, -0.04 |
| 94.2 | A | 27, -1.49 | 15, -0.36 | 20, -0.16 | 23, -0.10 |
| 95.0 | A | 19, -1.08 | 12, -0.27 | 46, -0.36 | 11, -0.05 |
| 97.1 | A | 21, -1.24 | 9, -0.22 | 27, -0.22 | 27, -0.13 |
| 98.9 | A | 33, -1.92 | 17, -0.38 | 16, -0.13 | 17, -0.08 |
| 100.7 | A | 24, -1.44 | 20, -0.47 | 30, -0.25 | 13, -0.06 |
| 102.7 | A | 27, -1.80 | 8, -0.22 | 27, -0.24 | 20, -0.10 |
| 104.8 | A | 37, -2.27 | 13, -0.35 | 21, -0.18 | 13, -0.06 |
| 105.8 | A | 26, -1.63 | 28, -0.66 | 18, -0.15 | 12, -0.06 |
| 107.2 | A | 27, -1.78 | 20, -0.51 | 24, -0.21 | 13, -0.07 |
| 111.7 | A | 32, -2.26 | 16, -0.43 | 25, -0.25 | 10, -0.05 |
| 112.5 | A | 36, -2.48* | 10, -0.39* | 33, -0.33 | 3, -0.02 |
| 112.9 | A | 28, -1.80 | 21, -0.49* | 21, -0.16 | 14, -0.08 |
| 114.7 | A | 30, -2.19 | 11, -0.28 | 39, -0.37 | 5, -0.03 |
| 116.4 | A | 33, -2.23 | 20, -0.55 | 20, -0.18 | 9, -0.05 |
| 122.6 | A | 37, -3.72* | 31, -0.99 | 13, -0.13 | 9, -0.05 |
| 124.2 | A | 36, -2.00* | 39, -1.08 | 11, -0.11 | 3, -0.02 |
| 127.0 | A | 61, -3.17* | 6, -0.11 | 14, -0.16 | 8, -0.05 |
| 127.2 | A | 58, -5.67* | 16, -0.59 | 6, -0.04 | 5, -0.03 |
| 129.7 | A | 47, -2.98 | 36, -1.00 | 6, -0.06 | 3, -0.02 |
| 132.9 | A | 41, -3.32 | 30, -0.96 | 7, -0.07 | 8, -0.05 |
| 134.5 | A | 46, -3.66 | 20, -0.65 | 6, -0.07 | 9, -0.06 |
| 135.4 | A | 34, -2.58 | 33, -0.98 | 8, -0.09 | 11, -0.07 |
| 140.6 | A | 30, -2.64 | 35, -1.12 | 10, -0.11 | 8, -0.06 |
| 145.6 | A | 51, -4.37 | 11, -0.36 | 8, -0.09 | 8, -0.06 |
| 147.2 | A | 39, -3.47 | 24, -0.86 | 9, -0.11 | 5, -0.04 |
| 150.2 | A | 38, -3.53 | 14, -0.47 | 18, -0.23 | 10, -0.07 |
| 151.0 | A | 65, -5.43 | 14, -0.49 | 5, -0.06 | 3, -0.02 |
| 155.2 | A | 41, -3.26* | 23, -0.91 | 4, -0.06 | 14, -0.10 |
| 156.0 | A | 56, -5.64* | 17, -0.53 | 4, -0.06 | 6, -0.05 |
| 160.2 | A | 54, -5.02 | 22, -0.80 | 4, -0.05 | 6, -0.05 |
| 164.4 | A | 62, -6.01 | 17, -0.67 | 3, -0.04 | 4, -0.03 |
| 167.2 | A | 69, -7.11* | 9, -0.38 | 3, -0.04 | 2, -0.01 |
| 168.1 | A | 72, -6.74* | 4, -0.12 | 2, -0.03 | 2, -0.01 |
| 172.4 | A | 67, -7.00 | 12, -0.58 | 3, -0.05 | 3, -0.03 |
| 173.9 | A | 58, -5.95 | 26, -1.01 | 3, -0.04 | 2, -0.01 |
| 175.8 | A | 65, -6.58 | 17, -0.69 | 2, -0.03 | 1, -0.01 |
| 177.1 | A | 68, -7.00 | 7, -0.34 | 2, -0.03 | 4, -0.03 |
| 179.6 | A | 53, -4.44* | 19, -0.84 | 3, -0.04 | 4, -0.04 |
| 179.7 | A | 63, -6.22* | 18, -0.66 | 3, -0.04 | 3, -0.03 |
| 180.8 | A | 66, -8.07* | 10, -0.33 | 4, -0.06 | 4, -0.04 |
| 185.9 | A | 65, -6.78* | 18, -0.67 | 2, -0.03 | 3, -0.03 |
| 187.3 | A | 67, -6.74 | 20, -0.81 | 2, -0.03 | 1, -0.01 |
| 192.6 | A | 43, -4.93 | 41, -1.79 | 1, -0.01 | 2, -0.02 |
| 195.7 | A | 59, -6.64 | 26, -1.18 | 1, -0.02 | 1, -0.01 |
| 200.0 | A | 65, -7.40 | 21, -0.96 | 2, -0.04 | 3, -0.03 |
| 201.3 | A | 56, -6.51 | 30, -1.37 | 0, -0.01 | 0, 0.00 |
| 209.2 | A | 93, -10.96 | 2, -0.10 | 0, 0.00 | 1, -0.01 |
| 209.8 | A | 84, -10.10 | 2, -0.09 | 0, 0.00 | 1, -0.01 |
| 213.8 | A | 82, -10.06 | 6, -0.27 | 0, -0.01 | 1, -0.01 |
| 217.5 | A | 71, -9.68* | 1, -0.07 | 0, 0.00 | 0, 0.00 |
| 217.7 | A | 67, -8.29* | 5, -0.22 | 0, 0.00 | 0, 0.00 |
| 219.2 | A | 83, -9.73* | 1, -0.06 | 1, -0.01 | 0, 0.00 |
| 222.6 | A | 88, -11.36 | 1, -0.04 | 0, -0.01 | 0, 0.00 |
| 225.8 | A | 54, -7.33 | 2, -0.11 | 0, -0.01 | 2, -0.02 |
| 227.2 | A | 83, -11.19 | 3, -0.13 | 0, -0.01 | 0, 0.00 |
| 228.8 | A | 58, -7.62 | 8, -0.43 | 1, -0.02 | 0, 0.00 |
| 230.0 | A | 72, -9.99 | 4, -0.22 | 2, -0.03 | 1, -0.01 |
| 233.6 | A | 75, -9.71 | 2, -0.10 | 0, -0.01 | 0, 0.00 |
| 234.5 | A | 71, -9.40 | 5, -0.25 | 0, -0.01 | 0, 0.00 |
| 236.4 | A | 69, -9.37 | 3, -0.17 | 1, -0.02 | 1, -0.01 |
| 238.2 | A | 67, -9.20 | 1, -0.04 | 0, -0.01 | 1, -0.01 |
| 240.5 | A | 70, -10.30 | 4, -0.20 | 0, -0.01 | 1, -0.01 |
| 242.0 | A | 74, -10.39 | 5, -0.29 | 1, -0.01 | 0, -0.01 |
| 247.3 | A | 63, -8.85 | 2, -0.10 | 1, -0.02 | 0, 0.00 |
| 248.6 | A | 67, -9.01 | 2, -0.11 | 0, -0.01 | 0, 0.00 |
| 254.0 | A | 82, -11.85 | 5, -0.26 | 0, 0.00 | 0, 0.00 |
| 258.1 | A | 90, -13.23 | 0, -0.02 | 0, 0.00 | 0, -0.01 |
| 260.2 | A | 84, -12.27 | 7, -0.39 | 0, 0.00 | 0, 0.00 |
| 264.3 | A | 90, -13.59 | 1, -0.05 | 0, 0.00 | 0, 0.00 |
| 276.1 | A | 84, -13.20 | 8, -0.51 | 0, 0.00 | 0, 0.00 |
| 304.0 | A | 86, -15.15 | 1, -0.04 | 0, 0.00 | 0, 0.00 |
| 308.3 | A | 85, -15.22 | 0, -0.03 | 0, 0.00 | 0, 0.00 |
| 313.3 | A | 88, -15.93 | 0, -0.01 | 0, 0.00 | 0, 0.00 |
| 315.1 | A | 88, -16.04 | 1, -0.05 | 0, 0.00 | 0, 0.00 |
| 324.1 | A | 78, -14.47 | 0, -0.01 | 0, 0.00 | 0, 0.00 |
| 325.6 | A | 94, -17.61 | 0, -0.03 | 0, 0.00 | 0, 0.00 |
| 330.4 | A | 83, -15.83 | 0, -0.01 | 0, 0.00 | 0, 0.00 |
| 331.9 | A | 81, -15.38 | 0, -0.01 | 0, 0.00 | 0, 0.00 |
| 336.6 | A | 77, -14.90* | 0, -0.04 | 0, 0.00 | 0, 0.00 |
| 337.5 | A | 83, -16.35 | 0, -0.01 | 0, 0.00 | 0, 0.00 |
| 343.3 | A | 88, -17.41 | 0, -0.01 | 0, 0.00 | 0, 0.00 |
| 344.4 | A | 88, -17.25 | 0, -0.01 | 0, 0.00 | 0, 0.00 |
| 347.0 | A | 87, -17.26 | 0, -0.01 | 0, 0.00 | 0, 0.00 |
| 351.1 | A | 81, -16.27 | 0, -0.01 | 0, 0.00 | 0, 0.00 |
| 352.7 | A | 80, -16.11 | 0, -0.02 | 0, 0.00 | 0, 0.00 |
| 354.5 | A | 87, -18.32* | 0, -0.02 | 0, 0.00 | 0, 0.00 |
| 355.0 | A | 80, -16.32* | 0, -0.02 | 0, 0.00 | 0, 0.00 |
| 355.6 | A | 86, -17.31* | 0, -0.04 | 0, 0.00 | 0, 0.00 |
| 356.6 | A | 87, -17.39* | 0, -0.01 | 0, 0.00 | 0, 0.00 |
| 364.7 | A | 90, -18.81 | 1, -0.05 | 0, 0.00 | 0, 0.00 |
| 367.7 | A | 89, -18.76 | 0, -0.02 | 0, 0.00 | 0, 0.00 |
| 368.8 | A | 91, -19.26 | 1, -0.05 | 0, 0.00 | 0, 0.00 |
| 369.6 | A | 92, -19.36 | 0, -0.02 | 0, 0.00 | 0, 0.00 |
| 370.0 | A | 88, -18.80 | 0, -0.03 | 0, 0.00 | 0, 0.00 |
| 372.0 | A | 87, -18.58 | 0, -0.01 | 0, 0.00 | 0, -0.01 |
| 373.1 | A | 90, -18.97 | 0, -0.01 | 0, 0.00 | 0, -0.01 |
| 374.6 | A | 88, -18.80 | 0, -0.02 | 0, 0.00 | 0, 0.00 |
| 377.1 | A | 89, -19.20 | 0, -0.04 | 0, 0.00 | 0, 0.00 |
| 378.5 | A | 88, -19.06 | 0, -0.02 | 0, 0.00 | 0, 0.00 |
| 382.4 | A | 84, -18.34 | 0, -0.02 | 0, 0.00 | 0, 0.00 |
| 488.2 | A | 58, -16.37 | 0, -0.01 | 0, 0.00 | 0, 0.00 |
| 498.7 | A | 57, -16.33 | 0, -0.01 | 0, 0.00 | 0, 0.00 |
| 501.8 | A | 55, -16.04 | 0, -0.01 | 0, 0.00 | 0, 0.00 |
| 512.8 | A | 57, -17.23 | 0, 0.00 | 0, 0.00 | 0, 0.00 |
| 523.4 | A | 54, -16.96 | 0, -0.01 | 0, 0.00 | 0, 0.00 |
| 531.3 | A | 45, -12.35* | 0, 0.00 | 0, 0.00 | 0, 0.00 |
| 533.7 | A | 56, -18.33* | 0, 0.00 | 0, 0.00 | 0, 0.00 |
| 539.5 | A | 56, -16.04 | 0, -0.01 | 0, 0.00 | 0, 0.00 |
| 550.1 | A | 42, -13.07 | 0, 0.00 | 0, 0.00 | 0, 0.00 |
| 553.5 | A | 46, -14.12 | 0, 0.00 | 0, 0.00 | 0, 0.00 |
| 555.8 | A | 43, -12.73 | 0, 0.00 | 0, 0.00 | 0, 0.00 |
| 566.5 | A | 37, -11.35 | 0, -0.01 | 0, 0.00 | 0, 0.00 |
| 675.4 | A | 80, -30.57 | 0, 0.00 | 0, 0.00 | 0, 0.00 |
| 677.6 | A | 80, -30.77 | 0, 0.00 | 0, 0.00 | 0, 0.00 |
| 740.2 | A | 78, -32.99 | 0, -0.01 | 0, 0.00 | 0, 0.00 |
| 744.7 | A | 78, -33.14 | 0, -0.01 | 0, 0.00 | 0, 0.00 |
| 761.1 | A | 77, -33.25 | 0, -0.01 | 0, 0.00 | 0, 0.00 |
| 761.8 | A | 77, -33.23 | 0, -0.01 | 0, 0.00 | 0, 0.00 |
| 805.1 | A | 77, -35.28 | 0, 0.00 | 0, 0.00 | 0, 0.00 |
| 813.1 | A | 78, -36.43 | 0, 0.00 | 0, 0.00 | 0, 0.00 |
| 823.0 | A | 77, -36.48 | 0, 0.00 | 0, 0.00 | 0, 0.00 |
| 831.3 | A | 76, -36.27 | 0, -0.01 | 0, 0.00 | 0, 0.00 |
| 832.3 | A | 77, -36.53 | 0, -0.01 | 0, 0.00 | 0, 0.00 |
| 837.2 | A | 76, -36.27 | 0, -0.01 | 0, 0.00 | 0, 0.00 |
| 894.9 | A | 68, -35.53 | 0, 0.00 | 0, 0.00 | 0, 0.00 |
| 900.5 | A | 69, -35.66 | 0, 0.00 | 0, 0.00 | 0, 0.00 |
| 905.9 | A | 74, -38.53 | 0, 0.00 | 0, 0.00 | 0, 0.00 |
| 910.7 | A | 87, -45.55 | 0, 0.00 | 0, 0.00 | 0, 0.00 |
| 914.0 | A | 67, -34.65* | 0, 0.00 | 0, 0.00 | 0, 0.00 |
| 919.4 | A | 72, -34.35* | 0, 0.00 | 0, 0.00 | 0, 0.00 |
| 921.4 | A | 84, -46.17* | 0, 0.00 | 0, 0.00 | 0, 0.00 |
| 923.0 | A | 72, -42.43* | 0, 0.00 | 0, 0.00 | 0, 0.00 |
| 928.4 | A | 81, -38.58* | 0, 0.00 | 0, 0.00 | 0, 0.00 |
| 930.6 | A | 72, -38.52* | 0, 0.00 | 0, 0.00 | 0, 0.00 |
| 937.5 | A | 79, -44.15* | 0, 0.00 | 0, 0.00 | 0, 0.00 |
| 938.0 | A | 78, -42.79* | 0, 0.00 | 0, 0.00 | 0, 0.00 |
| 939.7 | A | 81, -42.76* | 0, 0.00 | 0, 0.00 | 0, 0.00 |
| 940.6 | A | 82, -41.10* | 0, 0.00 | 0, 0.00 | 0, 0.00 |
| 942.3 | A | 78, -39.78 | 0, 0.00 | 0, 0.00 | 0, 0.00 |
| 945.9 | A | 73, -37.95* | 0, 0.00 | 0, 0.00 | 0, 0.00 |
| 951.5 | A | 81, -43.34* | 0, 0.00 | 0, 0.00 | 0, 0.00 |
| 956.5 | A | 74, -39.57 | 0, 0.00 | 0, 0.00 | 0, 0.00 |
| 959.3 | A | 80, -43.41 | 0, 0.00 | 0, 0.00 | 0, 0.00 |
| 968.0 | A | 79, -43.25 | 0, 0.00 | 0, 0.00 | 0, 0.00 |
| 968.9 | A | 79, -43.02 | 0, 0.00 | 0, 0.00 | 0, 0.00 |
| 973.6 | A | 78, -42.37 | 0, 0.00 | 0, 0.00 | 0, 0.00 |
| 976.1 | A | 70, -38.09 | 0, 0.00 | 0, 0.00 | 0, 0.00 |
| 985.1 | A | 71, -38.91 | 0, 0.00 | 0, 0.00 | 0, 0.00 |

For a small change of mass, or a mode that the element dominates, and unless the mode mixes with a near one of its own symmetry, a shift is close to ω[√(1 − s(1 − m/m′)) − 1], where m and m′ are the two masses and s is the element's share of the kinetic energy. That is exact for a diatomic molecule, and for any mode to first order in the change of mass. For the mode at 911 cm⁻¹ (A) with ¹⁸O that is 910.7 × [√(1 − 0.868 × 0.1111) − 1] = -45.01 cm⁻¹, against -45.55 from the whole matrix. The shifts are harmonic, and leave out the change of volume and the disorder of a mixture of isotopes.

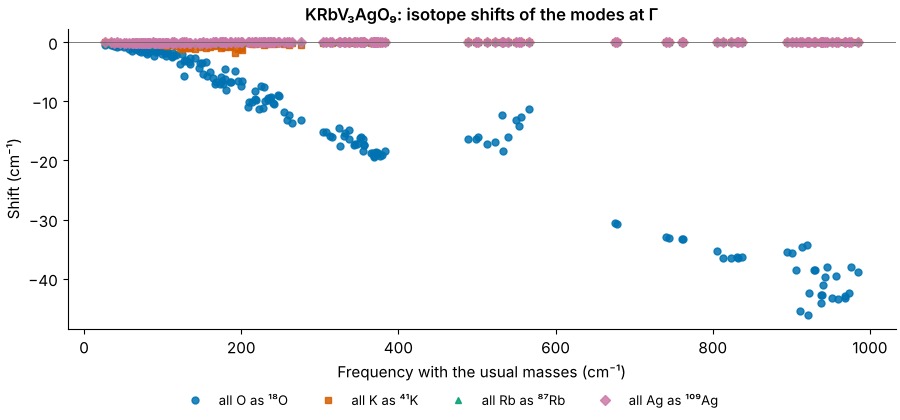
How far each real mode at Γ of ordering F1-3 (P1) moves when all atoms of one element are given another isotope's mass.
